# Thermal conductivity of the lattice: Ba5Eu2Se4O16, polymorph S1

The nominal charges in Ba5Eu2Se4O16 are Ba +2, Eu +3, Se +4 and O -2.

The phonons here are calculated in the learned interatomic potential that was used for the structure search.

Phonons carry heat in two ways. Each mode travels as a particle until it is scattered, which gives κ = Σ c·v·v·τ/V from its heat capacity c, group velocity v and lifetime τ. Where branches lie closer together than their widths, heat also passes between them like a wave. That second part, the coherence, comes from the terms of the Green–Kubo formula that join two different branches at one wave vector, each weighted by a Lorentzian of their difference in frequency with the sum of their widths. It is negligible in simple crystals, but its share grows with temperature, and it can dominate in large or soft cells. Both need the modes' widths, and so the cubic part of the energy.

## Polymorph S1

The structure (54 atoms in the primitive cell) is at rest in the potential, and its harmonic constants come from a supercell of 2268 atoms.

### How anharmonic it is

Six supercells were drawn at each temperature from the harmonic phonons' own distribution of displacements, with zero-point motion and without modes under 0.3 THz. The measure is the rms of the force that the harmonic constants miss, over the rms of the whole force. The test's supercell is smaller than the phonons', and has harmonic constants of its own. Perturbation theory is taken here to be rough where that passes 0.4.

| T (K) | All atoms | O | Se | Ba | Eu |
| --- | --- | --- | --- | --- | --- |
| 100 | 0.182 | 0.180 | 0.182 | 0.206 | 0.186 |
| 300 | 0.259 | 0.273 | 0.233 | 0.322 | 0.217 |
| 600 | 0.370 | 0.387 | 0.322 | 0.456 | 0.307 |

### Third-order force constants

Each atom of the primitive cell was moved by ±0.03 Å along each axis, together with each atom within 5.95 Å of it, in a supercell of 108 atoms. That took 97,560 supercells. From the force F on a third atom, Φ = −[F(+,+) − F(+,−) − F(−,+) + F(−,−)]/(4h²), where h is the step. The constants were kept for the 76,230 ordered sets of three atoms, the first in the primitive cell, that all lie within that range of one another. They should not depend on the order of the three, and averaging over the orders changed them by 0.41%. They should also sum to zero over any one atom, since moving the whole crystal costs nothing. The cut-off breaks that rule slightly, and restoring it changed them by 0.49%.

### Widths

A mode decays into two others, or merges with one, at a rate given by the golden rule, and its width is that rate over 2π. The sum runs over a mesh of 60 wave vectors, of which 24 are distinct, with tetrahedra for the conservation of energy. Natural isotopes add a width that doesn't depend on temperature. Widths here are full widths in THz, and a lifetime is τ = 1/(2π × width). These are the optical modes at Γ. The rule fails for a mode that is wider than its frequency, and overstates the isotopes' width in a flat branch. No separate long-range electric term is added to the phonons, so the splitting of longitudinal from transverse optical modes is missing at Γ and rough near it.

| Mode | THz | Width at 100 K | 300 K | 600 K | From isotopes | Lifetime at 300 K (ps) |
| --- | --- | --- | --- | --- | --- | --- |
| 4 | 1.16 | 0.0286 | 0.1069 | 0.2192 | 0.0000 | 1.49 |
| 5 | 1.47 | 0.0199 | 0.0727 | 0.1488 | 0.0001 | 2.19 |
| 6 | 1.53 | 0.0125 | 0.0446 | 0.0910 | 0.0001 | 3.56 |
| 7 | 1.65 | 0.0124 | 0.0445 | 0.0908 | 0.0001 | 3.56 |
| 8 | 1.72 | 0.0161 | 0.0603 | 0.1237 | 0.0001 | 2.64 |
| 9 | 1.76 | 0.0204 | 0.0756 | 0.1547 | 0.0001 | 2.10 |
| 10 | 1.77 | 0.0199 | 0.0729 | 0.1492 | 0.0003 | 2.17 |
| 11 | 1.89 | 0.0205 | 0.0745 | 0.1524 | 0.0002 | 2.13 |
| 12 | 1.93 | 0.0439 | 0.1565 | 0.3191 | 0.0002 | 1.02 |
| 13 | 2.01 | 0.0219 | 0.0833 | 0.1715 | 0.0003 | 1.90 |
| 14 | 2.04 | 0.0197 | 0.0730 | 0.1495 | 0.0002 | 2.18 |
| 15 | 2.05 | 0.0283 | 0.1025 | 0.2095 | 0.0001 | 1.55 |
| 16 | 2.10 | 0.0200 | 0.0742 | 0.1521 | 0.0003 | 2.14 |
| 17 | 2.25 | 0.0181 | 0.0682 | 0.1401 | 0.0003 | 2.33 |
| 18 | 2.29 | 0.0165 | 0.0617 | 0.1267 | 0.0002 | 2.57 |
| 19 | 2.31 | 0.0223 | 0.0832 | 0.1709 | 0.0004 | 1.90 |
| 20 | 2.37 | 0.0159 | 0.0614 | 0.1266 | 0.0001 | 2.59 |
| 21 | 2.41 | 0.0358 | 0.1295 | 0.2643 | 0.0004 | 1.23 |
| 22 | 2.45 | 0.0194 | 0.0747 | 0.1538 | 0.0001 | 2.13 |
| 23 | 2.51 | 0.0224 | 0.0821 | 0.1680 | 0.0003 | 1.93 |
| 24 | 2.54 | 0.0229 | 0.0841 | 0.1725 | 0.0006 | 1.88 |
| 25 | 2.55 | 0.0298 | 0.1096 | 0.2247 | 0.0005 | 1.45 |
| 26 | 2.58 | 0.0237 | 0.0882 | 0.1809 | 0.0005 | 1.79 |
| 27 | 2.68 | 0.0234 | 0.0890 | 0.1829 | 0.0007 | 1.78 |
| 28 | 2.70 | 0.0228 | 0.0848 | 0.1740 | 0.0003 | 1.87 |
| 29 | 2.77 | 0.0256 | 0.0887 | 0.1804 | 0.0002 | 1.79 |
| 30 | 2.79 | 0.0346 | 0.1277 | 0.2617 | 0.0003 | 1.24 |
| 31 | 2.84 | 0.0247 | 0.0936 | 0.1921 | 0.0006 | 1.69 |
| 32 | 2.88 | 0.0329 | 0.1192 | 0.2436 | 0.0006 | 1.33 |
| 33 | 2.92 | 0.0505 | 0.1829 | 0.3737 | 0.0006 | 0.867 |
| 34 | 3.02 | 0.0308 | 0.1084 | 0.2209 | 0.0004 | 1.46 |
| 35 | 3.03 | 0.0292 | 0.1080 | 0.2215 | 0.0006 | 1.47 |
| 36 | 3.10 | 0.0321 | 0.1104 | 0.2245 | 0.0003 | 1.44 |
| 37 | 3.21 | 0.0359 | 0.1253 | 0.2552 | 0.0007 | 1.26 |
| 38 | 3.21 | 0.0211 | 0.0712 | 0.1446 | 0.0004 | 2.22 |
| 39 | 3.27 | 0.0235 | 0.0828 | 0.1688 | 0.0004 | 1.91 |
| 40 | 3.34 | 0.0185 | 0.0672 | 0.1378 | 0.0004 | 2.36 |
| 41 | 3.37 | 0.0245 | 0.0889 | 0.1820 | 0.0005 | 1.78 |
| 42 | 3.44 | 0.0210 | 0.0732 | 0.1491 | 0.0004 | 2.16 |
| 43 | 3.52 | 0.0587 | 0.1940 | 0.3927 | 0.0005 | 0.818 |
| 44 | 3.53 | 0.0255 | 0.0849 | 0.1721 | 0.0009 | 1.86 |
| 45 | 3.62 | 0.0272 | 0.0935 | 0.1905 | 0.0009 | 1.69 |
| 46 | 3.63 | 0.0343 | 0.1125 | 0.2277 | 0.0007 | 1.41 |
| 47 | 3.81 | 0.0480 | 0.1580 | 0.3200 | 0.0011 | 1.00 |
| 48 | 3.83 | 0.0466 | 0.1499 | 0.3029 | 0.0008 | 1.06 |
| 49 | 3.91 | 0.0425 | 0.1424 | 0.2892 | 0.0014 | 1.11 |
| 50 | 3.98 | 0.0587 | 0.1877 | 0.3790 | 0.0028 | 0.836 |
| 51 | 4.07 | 0.0505 | 0.1595 | 0.3219 | 0.0009 | 0.992 |
| 52 | 4.14 | 0.0522 | 0.1618 | 0.3255 | 0.0009 | 0.978 |
| 53 | 4.16 | 0.0586 | 0.1804 | 0.3628 | 0.0015 | 0.875 |
| 54 | 4.23 | 0.0448 | 0.1374 | 0.2768 | 0.0030 | 1.13 |
| 55 | 4.35 | 0.0545 | 0.1724 | 0.3483 | 0.0005 | 0.921 |
| 56 | 4.39 | 0.0485 | 0.1558 | 0.3154 | 0.0025 | 1.01 |
| 57 | 4.42 | 0.0603 | 0.1917 | 0.3871 | 0.0022 | 0.821 |
| 58 | 4.44 | 0.0768 | 0.2366 | 0.4766 | 0.0007 | 0.671 |
| 59 | 4.51 | 0.0553 | 0.1729 | 0.3486 | 0.0016 | 0.913 |
| 60 | 4.56 | 0.0836 | 0.2891 | 0.5896 | 0.0010 | 0.549 |
| 61 | 4.61 | 0.0474 | 0.1563 | 0.3175 | 0.0027 | 1.00 |
| 62 | 4.62 | 0.0697 | 0.2200 | 0.4444 | 0.0010 | 0.720 |
| 63 | 4.68 | 0.0434 | 0.1350 | 0.2719 | 0.0031 | 1.15 |
| 64 | 4.73 | 0.0747 | 0.2270 | 0.4570 | 0.0023 | 0.694 |
| 65 | 4.78 | 0.0624 | 0.2036 | 0.4162 | 0.0003 | 0.781 |
| 66 | 4.83 | 0.1053 | 0.3225 | 0.6486 | 0.0007 | 0.492 |
| 67 | 4.90 | 0.0665 | 0.2147 | 0.4356 | 0.0014 | 0.737 |
| 68 | 4.92 | 0.0724 | 0.2458 | 0.5070 | 0.0003 | 0.647 |
| 69 | 5.02 | 0.0650 | 0.2019 | 0.4085 | 0.0007 | 0.786 |
| 70 | 5.05 | 0.0631 | 0.1931 | 0.3895 | 0.0015 | 0.818 |
| 71 | 5.05 | 0.0602 | 0.1859 | 0.3753 | 0.0005 | 0.854 |
| 72 | 5.24 | 0.0829 | 0.2500 | 0.5027 | 0.0006 | 0.635 |
| 73 | 5.27 | 0.0752 | 0.2632 | 0.5500 | 0.0005 | 0.604 |
| 74 | 5.38 | 0.0836 | 0.2595 | 0.5251 | 0.0007 | 0.612 |
| 75 | 5.48 | 0.0658 | 0.2102 | 0.4301 | 0.0021 | 0.750 |
| 76 | 5.60 | 0.0787 | 0.2441 | 0.4960 | 0.0012 | 0.649 |
| 77 | 5.63 | 0.1129 | 0.3533 | 0.7142 | 0.0014 | 0.449 |
| 78 | 5.66 | 0.0808 | 0.2561 | 0.5198 | 0.0020 | 0.617 |
| 79 | 5.72 | 0.1000 | 0.3148 | 0.6374 | 0.0018 | 0.503 |
| 80 | 5.90 | 0.0450 | 0.1680 | 0.3557 | 0.0004 | 0.945 |
| 81 | 5.99 | 0.0930 | 0.2727 | 0.5474 | 0.0030 | 0.577 |
| 82 | 6.10 | 0.1093 | 0.3427 | 0.6948 | 0.0035 | 0.460 |
| 83 | 6.13 | 0.1185 | 0.3483 | 0.6994 | 0.0042 | 0.452 |
| 84 | 6.17 | 0.0888 | 0.2743 | 0.5553 | 0.0007 | 0.579 |
| 85 | 6.21 | 0.0704 | 0.2064 | 0.4147 | 0.0010 | 0.767 |
| 86 | 6.36 | 0.0928 | 0.2766 | 0.5576 | 0.0009 | 0.574 |
| 87 | 6.55 | 0.1189 | 0.3509 | 0.7057 | 0.0010 | 0.452 |
| 88 | 6.65 | 0.1288 | 0.3884 | 0.7833 | 0.0008 | 0.409 |
| 89 | 6.72 | 0.1078 | 0.3346 | 0.6778 | 0.0018 | 0.473 |
| 90 | 6.75 | 0.1145 | 0.3607 | 0.7327 | 0.0015 | 0.439 |
| 91 | 6.76 | 0.0976 | 0.2857 | 0.5740 | 0.0011 | 0.555 |
| 92 | 6.93 | 0.1151 | 0.3582 | 0.7271 | 0.0011 | 0.443 |
| 93 | 6.99 | 0.0934 | 0.2891 | 0.5862 | 0.0017 | 0.547 |
| 94 | 7.14 | 0.1617 | 0.4528 | 0.9033 | 0.0012 | 0.351 |
| 95 | 7.18 | 0.0900 | 0.2795 | 0.5659 | 0.0012 | 0.567 |
| 96 | 7.24 | 0.1201 | 0.3447 | 0.6909 | 0.0028 | 0.458 |
| 97 | 7.30 | 0.0827 | 0.2393 | 0.4809 | 0.0008 | 0.663 |
| 98 | 7.37 | 0.0930 | 0.2701 | 0.5421 | 0.0009 | 0.587 |
| 99 | 7.49 | 0.1027 | 0.2883 | 0.5771 | 0.0061 | 0.540 |
| 100 | 7.71 | 0.1233 | 0.3581 | 0.7207 | 0.0032 | 0.441 |
| 101 | 7.80 | 0.1150 | 0.3129 | 0.6230 | 0.0010 | 0.507 |
| 102 | 8.23 | 0.1813 | 0.4841 | 0.9619 | 0.0009 | 0.328 |
| 103 | 8.85 | 0.1442 | 0.3822 | 0.7571 | 0.0008 | 0.416 |
| 104 | 9.25 | 0.1781 | 0.4398 | 0.8616 | 0.0011 | 0.361 |
| 105 | 9.90 | 0.1874 | 0.4661 | 0.9183 | 0.0003 | 0.341 |
| 106 | 10.43 | 0.1383 | 0.3333 | 0.6527 | 0.0002 | 0.477 |
| 107 | 10.60 | 0.1050 | 0.3856 | 0.8140 | 0.0000 | 0.413 |
| 108 | 10.93 | 0.0582 | 0.1387 | 0.2720 | 0.0012 | 1.14 |
| 109 | 10.96 | 0.0595 | 0.1681 | 0.3415 | 0.0067 | 0.911 |
| 110 | 11.05 | 0.0603 | 0.1872 | 0.3856 | 0.0033 | 0.836 |
| 111 | 11.15 | 0.0374 | 0.0891 | 0.1752 | 0.0082 | 1.64 |
| 112 | 11.38 | 0.0785 | 0.2472 | 0.5103 | 0.0011 | 0.641 |
| 113 | 11.67 | 0.0640 | 0.1467 | 0.2862 | 0.0035 | 1.06 |
| 114 | 11.67 | 0.0665 | 0.1738 | 0.3488 | 0.0041 | 0.895 |
| 115 | 11.69 | 0.1024 | 0.2381 | 0.4677 | 0.0049 | 0.655 |
| 116 | 11.73 | 0.0767 | 0.2246 | 0.4593 | 0.0043 | 0.695 |
| 117 | 11.80 | 0.0751 | 0.1749 | 0.3439 | 0.0043 | 0.888 |
| 118 | 11.84 | 0.0690 | 0.1680 | 0.3329 | 0.0064 | 0.913 |
| 119 | 11.88 | 0.0966 | 0.2167 | 0.4210 | 0.0048 | 0.719 |
| 120 | 11.92 | 0.0662 | 0.2390 | 0.5046 | 0.0060 | 0.649 |
| 121 | 11.93 | 0.0794 | 0.1761 | 0.3415 | 0.0059 | 0.875 |
| 122 | 12.03 | 0.0672 | 0.1528 | 0.2972 | 0.0090 | 0.984 |
| 123 | 12.08 | 0.1650 | 0.3879 | 0.7609 | 0.0064 | 0.404 |
| 124 | 12.10 | 0.0705 | 0.2203 | 0.4558 | 0.0036 | 0.711 |
| 125 | 12.17 | 0.0930 | 0.3462 | 0.7310 | 0.0056 | 0.452 |
| 126 | 12.26 | 0.0593 | 0.1357 | 0.2648 | 0.0027 | 1.15 |
| 127 | 12.33 | 0.0758 | 0.2180 | 0.4430 | 0.0011 | 0.726 |
| 128 | 13.23 | 0.0195 | 0.0467 | 0.0924 | 0.0053 | 3.06 |
| 129 | 13.34 | 0.0324 | 0.0721 | 0.1398 | 0.0119 | 1.90 |
| 130 | 13.39 | 0.0215 | 0.0496 | 0.0966 | 0.0151 | 2.46 |
| 131 | 13.55 | 0.0219 | 0.0513 | 0.0999 | 0.0256 | 2.07 |
| 132 | 13.67 | 0.0310 | 0.0741 | 0.1472 | 0.0153 | 1.78 |
| 133 | 13.69 | 0.0409 | 0.0954 | 0.1877 | 0.0313 | 1.26 |
| 134 | 13.84 | 0.0522 | 0.1277 | 0.2570 | 0.0484 | 0.904 |
| 135 | 13.87 | 0.0477 | 0.1350 | 0.2834 | 0.0282 | 0.975 |
| 136 | 15.77 | 0.5188 | 0.9960 | 1.8605 | 0.0027 | 0.159 |
| 137 | 16.88 | 0.3961 | 0.7493 | 1.3954 | 0.0056 | 0.211 |
| 138 | 17.79 | 0.2910 | 0.5348 | 0.9920 | 0.0001 | 0.298 |
| 139 | 21.40 | 0.0416 | 0.1413 | 0.2948 | 0.0000 | 1.13 |
| 140 | 21.47 | 0.0372 | 0.1240 | 0.2576 | 0.0421 | 0.958 |
| 141 | 21.73 | 0.1568 | 0.2780 | 0.5094 | 0.0027 | 0.567 |
| 142 | 21.80 | 0.1143 | 0.1988 | 0.3622 | 0.1008 | 0.531 |
| 143 | 22.12 | 0.0433 | 0.0947 | 0.1826 | 0.0000 | 1.68 |
| 144 | 22.36 | 0.0452 | 0.1126 | 0.2222 | 0.0308 | 1.11 |
| 145 | 22.48 | 0.0406 | 0.0769 | 0.1430 | 0.0604 | 1.16 |
| 146 | 22.56 | 0.0297 | 0.1090 | 0.2289 | 0.0159 | 1.27 |
| 147 | 22.67 | 0.0360 | 0.1288 | 0.2698 | 0.0000 | 1.24 |
| 148 | 22.87 | 0.0346 | 0.1042 | 0.2123 | 0.0107 | 1.39 |
| 149 | 23.02 | 0.0235 | 0.0657 | 0.1320 | 0.0034 | 2.30 |
| 150 | 23.07 | 0.0385 | 0.1062 | 0.2130 | 0.0162 | 1.30 |
| 151 | 23.17 | 0.0511 | 0.1316 | 0.2605 | 0.0105 | 1.12 |
| 152 | 23.30 | 0.0253 | 0.0690 | 0.1379 | 0.0203 | 1.78 |
| 153 | 23.44 | 0.0474 | 0.1166 | 0.2281 | 0.0351 | 1.05 |
| 154 | 23.80 | 0.0521 | 0.1233 | 0.2379 | 0.0284 | 1.05 |
| 155 | 24.45 | 0.0554 | 0.1231 | 0.2323 | 0.0000 | 1.29 |
| 156 | 24.78 | 0.0933 | 0.2034 | 0.3817 | 0.0184 | 0.718 |
| 157 | 24.93 | 0.0869 | 0.1896 | 0.3559 | 0.0084 | 0.804 |
| 158 | 25.16 | 0.0612 | 0.1279 | 0.2379 | 0.0341 | 0.982 |
| 159 | 25.30 | 0.0730 | 0.1555 | 0.2902 | 0.0396 | 0.816 |
| 160 | 25.36 | 0.0477 | 0.0945 | 0.1737 | 0.0084 | 1.55 |
| 161 | 25.37 | 0.0759 | 0.1562 | 0.2892 | 0.0079 | 0.970 |
| 162 | 25.46 | 0.0599 | 0.1098 | 0.1985 | 0.0271 | 1.16 |

Over the whole mesh at 300 K, with the branches numbered by frequency and the means weighted by heat capacity:

| Branch | Mean THz | Heat capacity (kJ/(m³ K)) | Mean speed (km/s) | Mean width (THz) | Particle conductivity (mW/(m K)) |
| --- | --- | --- | --- | --- | --- |
| 1 | 0.93 | 14.4 | 1.265 | 0.0235 | 101.7 |
| 2 | 1.04 | 14.3 | 1.411 | 0.0274 | 130.2 |
| 3 | 1.24 | 14.3 | 0.890 | 0.0472 | 58.5 |
| 4 | 1.33 | 14.6 | 0.591 | 0.0535 | 10.2 |
| 5 | 1.48 | 14.6 | 0.558 | 0.0481 | 8.3 |
| 6 | 1.53 | 14.6 | 0.591 | 0.0491 | 8.8 |
| 7 | 1.65 | 14.5 | 0.414 | 0.0531 | 3.2 |
| 8 | 1.70 | 14.5 | 0.371 | 0.0603 | 2.5 |
| 9 | 1.78 | 14.5 | 0.386 | 0.0591 | 3.2 |
| 10 | 1.82 | 14.5 | 0.278 | 0.0611 | 1.5 |
| 11 | 1.88 | 14.5 | 0.260 | 0.0678 | 1.0 |
| 12 | 1.93 | 14.5 | 0.289 | 0.0707 | 1.1 |
| 13 | 1.98 | 14.5 | 0.255 | 0.0730 | 0.8 |
| 14 | 2.02 | 14.5 | 0.307 | 0.0779 | 1.4 |
| 15 | 2.08 | 14.5 | 0.295 | 0.0771 | 1.1 |
| 16 | 2.12 | 14.5 | 0.345 | 0.0765 | 1.5 |
| 17 | 2.19 | 14.5 | 0.276 | 0.0770 | 1.0 |
| 18 | 2.24 | 14.5 | 0.305 | 0.0734 | 1.3 |
| 19 | 2.30 | 14.5 | 0.253 | 0.0737 | 0.9 |
| 20 | 2.34 | 14.5 | 0.243 | 0.0747 | 0.8 |
| 21 | 2.40 | 14.4 | 0.312 | 0.0754 | 1.3 |
| 22 | 2.44 | 14.4 | 0.243 | 0.0855 | 0.7 |
| 23 | 2.50 | 14.4 | 0.304 | 0.0850 | 1.2 |
| 24 | 2.53 | 14.4 | 0.291 | 0.0912 | 1.0 |
| 25 | 2.59 | 14.4 | 0.308 | 0.0933 | 1.0 |
| 26 | 2.63 | 14.4 | 0.300 | 0.0952 | 0.9 |
| 27 | 2.69 | 14.4 | 0.315 | 0.0975 | 0.9 |
| 28 | 2.73 | 14.4 | 0.342 | 0.0980 | 1.1 |
| 29 | 2.80 | 14.4 | 0.270 | 0.0995 | 0.7 |
| 30 | 2.84 | 14.4 | 0.307 | 0.1033 | 0.8 |
| 31 | 2.91 | 14.4 | 0.236 | 0.1078 | 0.5 |
| 32 | 2.94 | 14.4 | 0.284 | 0.1098 | 0.6 |
| 33 | 3.02 | 14.3 | 0.363 | 0.1185 | 1.0 |
| 34 | 3.07 | 14.3 | 0.250 | 0.1167 | 0.5 |
| 35 | 3.15 | 14.3 | 0.318 | 0.1294 | 0.8 |
| 36 | 3.19 | 14.3 | 0.309 | 0.1235 | 0.8 |
| 37 | 3.25 | 14.3 | 0.365 | 0.1313 | 0.9 |
| 38 | 3.29 | 14.3 | 0.323 | 0.1328 | 0.7 |
| 39 | 3.35 | 14.3 | 0.276 | 0.1254 | 0.6 |
| 40 | 3.40 | 14.3 | 0.331 | 0.1227 | 0.8 |
| 41 | 3.46 | 14.3 | 0.301 | 0.1256 | 0.7 |
| 42 | 3.50 | 14.2 | 0.348 | 0.1312 | 0.9 |
| 43 | 3.57 | 14.2 | 0.418 | 0.1281 | 1.3 |
| 44 | 3.62 | 14.2 | 0.458 | 0.1243 | 1.6 |
| 45 | 3.71 | 14.2 | 0.407 | 0.1278 | 1.4 |
| 46 | 3.77 | 14.2 | 0.393 | 0.1229 | 1.4 |
| 47 | 3.84 | 14.2 | 0.419 | 0.1322 | 1.3 |
| 48 | 3.88 | 14.2 | 0.296 | 0.1395 | 0.6 |
| 49 | 3.96 | 14.1 | 0.301 | 0.1488 | 0.7 |
| 50 | 4.00 | 14.1 | 0.377 | 0.1411 | 1.0 |
| 51 | 4.07 | 14.1 | 0.367 | 0.1613 | 0.9 |
| 52 | 4.12 | 14.1 | 0.321 | 0.1479 | 0.7 |
| 53 | 4.18 | 14.1 | 0.269 | 0.1559 | 0.4 |
| 54 | 4.24 | 14.1 | 0.298 | 0.1562 | 0.6 |
| 55 | 4.31 | 14.1 | 0.340 | 0.1678 | 0.6 |
| 56 | 4.36 | 14.0 | 0.317 | 0.1768 | 0.5 |
| 57 | 4.41 | 14.0 | 0.347 | 0.1829 | 0.6 |
| 58 | 4.46 | 14.0 | 0.250 | 0.1758 | 0.4 |
| 59 | 4.53 | 14.0 | 0.359 | 0.1824 | 0.7 |
| 60 | 4.57 | 14.0 | 0.260 | 0.1921 | 0.3 |
| 61 | 4.63 | 14.0 | 0.235 | 0.1919 | 0.3 |
| 62 | 4.67 | 14.0 | 0.262 | 0.1993 | 0.4 |
| 63 | 4.72 | 13.9 | 0.292 | 0.2103 | 0.4 |
| 64 | 4.75 | 13.9 | 0.329 | 0.2166 | 0.5 |
| 65 | 4.80 | 13.9 | 0.211 | 0.2179 | 0.2 |
| 66 | 4.84 | 13.9 | 0.272 | 0.2298 | 0.3 |
| 67 | 4.90 | 13.9 | 0.241 | 0.2248 | 0.2 |
| 68 | 4.94 | 13.9 | 0.237 | 0.2349 | 0.2 |
| 69 | 5.01 | 13.9 | 0.184 | 0.2303 | 0.1 |
| 70 | 5.05 | 13.9 | 0.177 | 0.2366 | 0.1 |
| 71 | 5.11 | 13.8 | 0.271 | 0.2408 | 0.3 |
| 72 | 5.17 | 13.8 | 0.282 | 0.2445 | 0.3 |
| 73 | 5.25 | 13.8 | 0.340 | 0.2594 | 0.4 |
| 74 | 5.32 | 13.8 | 0.289 | 0.2670 | 0.3 |
| 75 | 5.41 | 13.7 | 0.421 | 0.2647 | 0.6 |
| 76 | 5.45 | 13.7 | 0.613 | 0.2250 | 2.4 |
| 77 | 5.53 | 13.7 | 0.394 | 0.2592 | 0.6 |
| 78 | 5.57 | 13.7 | 0.263 | 0.2643 | 0.2 |
| 79 | 5.70 | 13.6 | 0.343 | 0.2378 | 0.6 |
| 80 | 5.81 | 13.6 | 0.213 | 0.2223 | 0.2 |
| 81 | 5.98 | 13.6 | 0.298 | 0.2851 | 0.4 |
| 82 | 6.04 | 13.5 | 0.250 | 0.3193 | 0.2 |
| 83 | 6.11 | 13.5 | 0.264 | 0.3102 | 0.2 |
| 84 | 6.18 | 13.5 | 0.292 | 0.2850 | 0.3 |
| 85 | 6.25 | 13.5 | 0.428 | 0.3042 | 0.5 |
| 86 | 6.32 | 13.4 | 0.524 | 0.3217 | 0.7 |
| 87 | 6.42 | 13.4 | 0.458 | 0.3334 | 0.5 |
| 88 | 6.51 | 13.4 | 0.625 | 0.3350 | 1.0 |
| 89 | 6.63 | 13.3 | 0.471 | 0.3409 | 0.6 |
| 90 | 6.68 | 13.3 | 0.430 | 0.3395 | 0.5 |
| 91 | 6.79 | 13.3 | 0.503 | 0.3222 | 0.7 |
| 92 | 6.88 | 13.2 | 0.400 | 0.3293 | 0.4 |
| 93 | 6.99 | 13.2 | 0.166 | 0.3345 | 0.1 |
| 94 | 7.04 | 13.2 | 0.259 | 0.3408 | 0.2 |
| 95 | 7.15 | 13.1 | 0.312 | 0.2903 | 0.3 |
| 96 | 7.24 | 13.1 | 0.287 | 0.3033 | 0.2 |
| 97 | 7.41 | 13.0 | 0.294 | 0.3136 | 0.3 |
| 98 | 7.46 | 13.0 | 0.178 | 0.3109 | 0.1 |
| 99 | 7.75 | 12.9 | 0.463 | 0.3771 | 0.6 |
| 100 | 7.88 | 12.8 | 0.611 | 0.3784 | 1.0 |
| 101 | 8.17 | 12.7 | 1.365 | 0.3978 | 5.1 |
| 102 | 8.44 | 12.6 | 1.184 | 0.4072 | 3.4 |
| 103 | 8.94 | 12.4 | 1.378 | 0.4179 | 3.7 |
| 104 | 9.20 | 12.2 | 1.432 | 0.4257 | 3.9 |
| 105 | 9.78 | 12.0 | 1.927 | 0.4451 | 7.4 |
| 106 | 10.12 | 11.8 | 1.124 | 0.3765 | 2.3 |
| 107 | 10.89 | 11.4 | 0.726 | 0.2684 | 1.7 |
| 108 | 11.02 | 11.4 | 0.281 | 0.1399 | 0.4 |
| 109 | 11.09 | 11.3 | 0.299 | 0.1495 | 0.6 |
| 110 | 11.13 | 11.3 | 0.184 | 0.1385 | 0.2 |
| 111 | 11.32 | 11.2 | 0.516 | 0.1967 | 0.9 |
| 112 | 11.50 | 11.1 | 0.463 | 0.2215 | 0.8 |
| 113 | 11.61 | 11.1 | 0.271 | 0.1650 | 0.3 |
| 114 | 11.68 | 11.0 | 0.140 | 0.1970 | 0.1 |
| 115 | 11.74 | 11.0 | 0.207 | 0.2046 | 0.2 |
| 116 | 11.77 | 11.0 | 0.238 | 0.1984 | 0.2 |
| 117 | 11.82 | 10.9 | 0.185 | 0.2121 | 0.1 |
| 118 | 11.85 | 10.9 | 0.216 | 0.2175 | 0.2 |
| 119 | 11.90 | 10.9 | 0.232 | 0.2091 | 0.2 |
| 120 | 11.93 | 10.9 | 0.194 | 0.1939 | 0.2 |
| 121 | 12.01 | 10.9 | 0.228 | 0.2081 | 0.2 |
| 122 | 12.04 | 10.8 | 0.178 | 0.2095 | 0.1 |
| 123 | 12.10 | 10.8 | 0.226 | 0.2177 | 0.2 |
| 124 | 12.16 | 10.8 | 0.219 | 0.2434 | 0.2 |
| 125 | 12.22 | 10.7 | 0.203 | 0.2031 | 0.1 |
| 126 | 12.28 | 10.7 | 0.226 | 0.1568 | 0.2 |
| 127 | 13.20 | 10.2 | 1.151 | 0.1289 | 7.6 |
| 128 | 13.34 | 10.1 | 0.400 | 0.0872 | 1.1 |
| 129 | 13.45 | 10.1 | 0.285 | 0.0925 | 0.7 |
| 130 | 13.52 | 10.0 | 0.232 | 0.0876 | 0.5 |
| 131 | 13.64 | 10.0 | 0.389 | 0.1255 | 1.8 |
| 132 | 13.71 | 9.9 | 0.174 | 0.1552 | 0.1 |
| 133 | 13.82 | 9.9 | 0.267 | 0.1663 | 1.3 |
| 134 | 13.86 | 9.9 | 0.095 | 0.2035 | 0.0 |
| 135 | 14.82 | 9.3 | 3.709 | 0.3922 | 20.4 |
| 136 | 15.80 | 8.8 | 2.767 | 0.7578 | 5.9 |
| 137 | 16.79 | 8.3 | 2.060 | 0.8715 | 2.5 |
| 138 | 17.31 | 8.0 | 1.882 | 0.7713 | 2.2 |
| 139 | 21.50 | 5.9 | 0.424 | 0.1644 | 0.4 |
| 140 | 21.58 | 5.9 | 0.515 | 0.1912 | 0.7 |
| 141 | 21.81 | 5.8 | 0.358 | 0.2324 | 0.3 |
| 142 | 21.87 | 5.8 | 0.454 | 0.2143 | 1.1 |
| 143 | 22.30 | 5.6 | 0.468 | 0.1143 | 0.7 |
| 144 | 22.39 | 5.5 | 0.507 | 0.1239 | 0.9 |
| 145 | 22.50 | 5.5 | 0.287 | 0.1173 | 0.5 |
| 146 | 22.58 | 5.4 | 0.465 | 0.1126 | 0.8 |
| 147 | 22.79 | 5.4 | 0.413 | 0.1403 | 0.5 |
| 148 | 22.93 | 5.3 | 0.254 | 0.1424 | 0.1 |
| 149 | 23.13 | 5.2 | 0.451 | 0.1205 | 0.6 |
| 150 | 23.18 | 5.2 | 0.489 | 0.1273 | 0.6 |
| 151 | 23.33 | 5.1 | 0.478 | 0.1218 | 0.6 |
| 152 | 23.41 | 5.1 | 0.359 | 0.1308 | 0.5 |
| 153 | 23.63 | 5.0 | 0.750 | 0.1465 | 1.5 |
| 154 | 23.72 | 5.0 | 0.727 | 0.1464 | 1.2 |
| 155 | 24.72 | 4.6 | 0.534 | 0.1742 | 0.5 |
| 156 | 24.87 | 4.5 | 0.315 | 0.2013 | 0.2 |
| 157 | 25.03 | 4.4 | 0.309 | 0.1831 | 0.2 |
| 158 | 25.13 | 4.4 | 0.169 | 0.1747 | 0.0 |
| 159 | 25.26 | 4.3 | 0.184 | 0.1726 | 0.1 |
| 160 | 25.30 | 4.3 | 0.180 | 0.1850 | 0.1 |
| 161 | 25.41 | 4.3 | 0.162 | 0.1746 | 0.1 |
| 162 | 25.53 | 4.3 | 0.411 | 0.1239 | 0.4 |

The heat capacity comes to 1.93 MJ/(m³ K), and the last column to 0.480 W/(m K). The mean mode moves at 0.43 km/s and has a width of 0.19 THz, against a mean spacing between branches of 25.72/162 = 0.16 THz. Weighted by the particle conductivity, the median speed is 1.81 km/s, the median lifetime 7.8 ps and the median mean free path 12 nm.

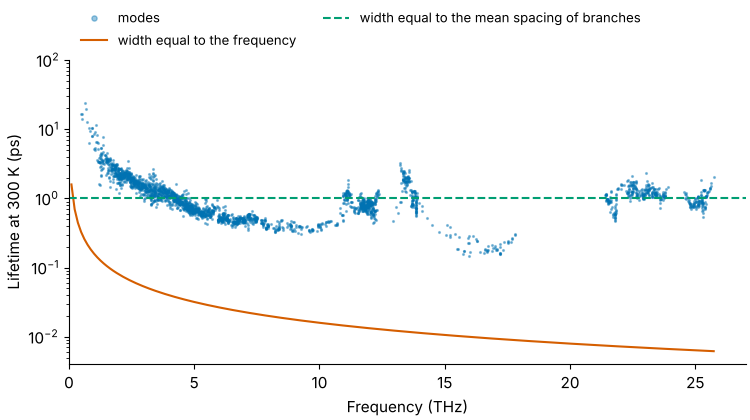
The lifetimes at 300 K of 2,500 modes of S1, picked at random from the mesh's distinct wave vectors. Modes below the dashed line overlap their neighbours, as do some above it where branches crowd. Below the solid line a mode would hardly oscillate, and none of those drawn lies there.

### The conductivity

Conductivities are in W/(m K). x, y and z are the Cartesian axes in which the conventional cell's unit vectors are a = (1.000, 0.000, 0.000), b = (0.000, 1.000, 0.000), c = (−0.314, 0.000, 0.949).

| T (K) | xx | yy | zz | yz | xz | xy | Mean as particles | Mean between branches | Mean in total | Width ÷ frequency, capped at 100%, mean by heat capacity |
| --- | --- | --- | --- | --- | --- | --- | --- | --- | --- | --- |
| 50 | 5.633 | 4.096 | 1.771 | 0.000 | 0.107 | 0.000 | 3.720 | 0.113 | 3.833 | 0.4% |
| 100 | 2.222 | 1.797 | 0.758 | 0.000 | 0.062 | 0.000 | 1.368 | 0.225 | 1.592 | 1.2% |
| 150 | 1.604 | 1.348 | 0.578 | 0.000 | 0.049 | 0.000 | 0.888 | 0.288 | 1.177 | 1.8% |
| 200 | 1.362 | 1.157 | 0.515 | 0.000 | 0.045 | 0.000 | 0.682 | 0.329 | 1.011 | 2.4% |
| 300 | 1.133 | 0.970 | 0.472 | 0.000 | 0.042 | 0.000 | 0.480 | 0.379 | 0.858 | 3.4% |
| 400 | 1.010 | 0.871 | 0.457 | 0.000 | 0.042 | 0.000 | 0.373 | 0.407 | 0.779 | 4.4% |
| 500 | 0.930 | 0.808 | 0.450 | 0.000 | 0.041 | 0.000 | 0.305 | 0.425 | 0.729 | 5.4% |
| 600 | 0.873 | 0.764 | 0.446 | 0.000 | 0.041 | 0.000 | 0.257 | 0.437 | 0.695 | 6.4% |
| 750 | 0.813 | 0.720 | 0.444 | 0.000 | 0.041 | 0.000 | 0.209 | 0.451 | 0.659 | 7.9% |
| 900 | 0.772 | 0.691 | 0.445 | 0.000 | 0.041 | 0.000 | 0.175 | 0.461 | 0.636 | 9.5% |

At 300 K the principal values are 0.469, 0.970 and 1.14, and the terms between branches give 44% of the mean. From 300 to 600 K the mean goes as T to the power −0.31, where particles with a classical heat capacity would give −1. The value at 50 K hangs on few modes, and is the least sure.

With the heat capacity C, the mean conductivity gives the diffusivity κ/C, which sets how fast a change of temperature spreads, and the effusivity √(κC), which sets how much heat a surface takes up.

| T (K) | κ (W/(m K)) | C (MJ/(m³ K)) | Diffusivity (mm²/s) | Effusivity (W √s/(m² K)) |
| --- | --- | --- | --- | --- |
| 100 | 1.59 | 1.12 | 1.43 | 1330 |
| 300 | 0.858 | 1.93 | 0.444 | 1290 |
| 600 | 0.695 | 2.22 | 0.313 | 1240 |

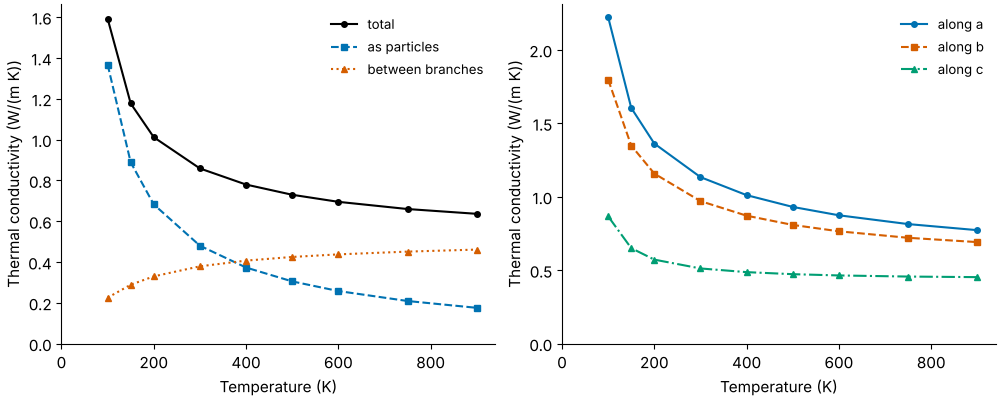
The lattice's thermal conductivity of S1, from the first run (on a mesh, with Lorentzian lines), as the mean over directions with its two parts (left), and in total along the conventional cell's axes (right).

### Which phonons carry it

| Frequency (THz) | Particle conductivity at 300 K (mW/(m K)) |
| --- | --- |
| 0.00 to 1.29 | 295.7 |
| 1.29 to 2.57 | 47.7 |
| 2.57 to 3.86 | 21.0 |
| 3.86 to 5.15 | 11.2 |
| 5.15 to 6.43 | 8.6 |
| 6.43 to 7.72 | 4.5 |
| 7.72 to 9.01 | 12.6 |
| 9.01 to 10.30 | 14.4 |
| 10.30 to 11.58 | 4.8 |
| 11.58 to 12.87 | 4.7 |
| 12.87 to 14.16 | 15.7 |
| 14.16 to 15.44 | 14.7 |
| 15.44 to 16.73 | 9.2 |
| 16.73 to 18.02 | 2.4 |
| 18.02 to 19.30 | 0.0 |
| 19.30 to 20.59 | 0.0 |
| 20.59 to 21.88 | 1.6 |
| 21.88 to 23.16 | 5.1 |
| 23.16 to 24.45 | 4.3 |
| 24.45 to 25.74 | 1.5 |

| Mean free path up to (nm) | Share of the particle conductivity |
| --- | --- |
| 0.24 | 1.7% |
| 0.48 | 7.2% |
| 0.96 | 19.2% |
| 1.9 | 29.4% |
| 3.9 | 37.3% |
| 7.7 | 41.1% |
| 15 | 54.1% |
| 31 | 74.6% |

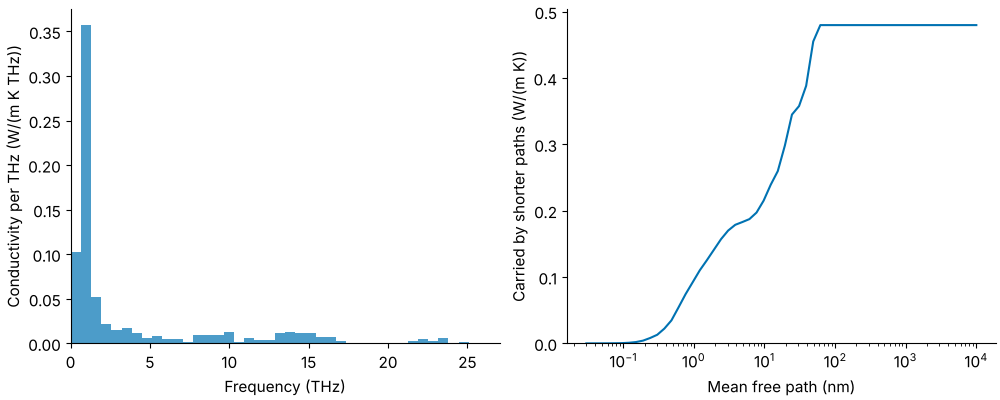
Which phonons of S1 carry the particle part of the conductivity at 300 K, by frequency (left) and accumulated over mean free path (right). Half of it comes from under 1.1 THz, and half from paths shorter than 12 nm.

Walls a distance L apart add a rate of about v/L to each mode. This is the mean conductivity with them, taking the terms between branches as unchanged, beside that of an isotopically pure crystal.

| T (K) | Large crystal | L = 10 nm | L = 30 nm | L = 100 nm | L = 1,000 nm | No isotopes |
| --- | --- | --- | --- | --- | --- | --- |
| 100 | 1.59 | 0.571 | 0.788 | 1.09 | 1.50 | 1.60 |
| 300 | 0.858 | 0.636 | 0.721 | 0.796 | 0.850 | 0.862 |
| 600 | 0.695 | 0.612 | 0.651 | 0.677 | 0.693 | 0.697 |

### Convergence

At 300 K, as means over directions in W/(m K):

| Run | Wave vectors | Range of the constants (Å) | As particles | Between branches | Total |
| --- | --- | --- | --- | --- | --- |
| Main | 60 | 5.95 | 0.480 | 0.379 | 0.858 |
| Coarser mesh | 27 | 5.95 | 0.410 | 0.361 | 0.770 |
| Coarser mesh and shorter range | 27 | 4.87 | 0.403 | 0.361 | 0.764 |

The runs' differences give an error bar on the mean at 300 K. Where the finer mesh gives more, what a mesh misses is taken to go as its spacing.

| Source | Arithmetic | Change (W/(m K)) |
| --- | --- | --- |
| Mesh, carried on to an endless one | (0.858 − 0.770)/(∛(60/27) − 1) | 0.289 |
| Range of the constants | 0.764 − 0.770 | −0.006 |

The root of the sum of their squares is 0.289 W/(m K).

A finite mesh misses the longest sound waves, and relaxation times treat collisions that keep the crystal momentum as if they resisted the flow. Both tend to make the value too low, and leaving out four-phonon scattering and defects makes it too high.

## The polymorph's values

At 300 K the mean is 0.9 ± 0.3 W/(m K). That bar is the mean's alone, and covers the mesh and the range of the third-order constants, but those constants weren't tested against DFT for S1. It doesn't cover the harmonic supercell's size, four-phonon scattering, the shift of frequencies with temperature or defects, which may matter more.

At 300 K S1 conducts 1.13, 0.970 and 0.511 W/(m K) along its conventional axes a, b and c. Half of its particle part comes from mean free paths under 12 nm, and grains of 30 nm would bring the mean down to 0.721 W/(m K).

A screw axis or glide plane pairs bands on the zone's faces. Where the mesh has points there, their heat can be counted as coherence, so that share may be too high and the particle part too low. The total is hardly affected, but the figures for grains and free paths rest on the particle part. In S1 a coarser mesh changes the value at 300 K by −10%, so it isn't converged to better than that. This is the lattice's part alone. If it is a metal, as in the DFT that relaxed it, the electrons carry heat too and scatter the phonons, and both are left out. The potential has no spins, so magnetic order, its heat capacity and its coupling to the lattice are left out. For Ba in S1 46% of the rms force isn't harmonic at 600 K, so that element's motion is rough from there. No separate long-range electric term is added to the phonons, so the splitting of longitudinal from transverse optical modes is missing at Γ and rough near it. The values are for a perfect crystal, and assume that the phase survives at each temperature.


